# Valence photoemission: MgTiH2N, polymorph S1

The nominal charges in MgTiH2N are Mg +2, Ti +3, H -1 and N -3.

An X-ray ejects a valence electron from close to a nucleus, where its orbital is much as in the free atom. So the spectrum is the density of filled states, with each element's s, p, d and f parts weighted by that atomic shell's cross-section: I(E) = Σ (σ/s) × D(E), with s the share that is explained below. The weights fall at different rates as the photons harden, so two photon energies tell the orbitals apart.

The states are from r²SCAN, at a cutoff of 500 eV, on the structure that r²SCAN+rVV10 relaxed, and are repeated in LAK, a meta-GGA of another design, for an error bar. Their energies are Kohn–Sham levels, which put localised bands at too small a binding energy. Spin–orbit splitting, satellites, lifetimes and the angle of emission are left out. Spectra are broadened to 0.6 eV at half height.

A cross-section is for a whole electron, while D(E) counts only the part of each state that lies inside the atoms' spheres. So each cross-section is divided by the share of the free atom's orbital that lies inside the same sphere. That is rough where the share is small, as for a cation's empty outer shells.

Nothing bound by more than 34 eV is shown.

Ordering of polymorph S1: S1, Cc, 60 atoms, standing for orderings with 100% of the polymorph's weight at 300 K. Taken as metals: MgTiH2N, TiN.

For reference, MgH2 and TiN are relaxed in the same way and put through the same calculation. They made up the lowest mixture of competing phases at 0 K in the learned potential of the structure search. DFT may favour another mixture, so a sample that split could hold other phases, with other spectra.

The cross-sections are calculated for free atoms in their ground configurations, in the Hartree–Fock–Slater model, without relativity. For each electron of a shell l they are σ = (4π²αω/3)[l R(l − 1)² + (l + 1) R(l + 1)²]/(2l + 1), with R the radial dipole integral to the continuum. Each orbital is given the cross-section of the element's outermost shell of that kind. Where the filled s or p shell beneath is in the valence too, states within 6 eV of that deep band's peak are given the deep shell's cross-section instead. A d or f part with no such shell in the valence is mostly the neighbours' tails, and gets no weight.

| Shell | Level in the free atom (eV) | Barns per electron at 1.5 keV | Barns per electron at 6 keV | Radius set for the sphere (Å) | Share inside it |
| --- | --- | --- | --- | --- | --- |
| H 1s | -13.6 | 2.94 | 0.0263 | 0.6 | 0.396 |
| N 2s | -23.1 | 576 | 10.3 | 0.85 | 0.757 |
| N 2p | -11.5 | 28.1 | 0.124 | 0.85 | 0.681 |
| Mg 3s | -6.9 | 190 | 5.1 | 1.41 | 0.42 |
| Mg 3p | -3.6 | 13.9 | 0.0991 | 1.41 | 0.15 |
| Ti 4s | -6.2 | 237 | 10.4 | 1.45 | 0.315 |
| Ti 4p | -3.4 | 58.3 | 0.831 | 1.45 | 0.104 |
| Ti 3d | -8.6 | 90.9 | 0.285 | 1.45 | 0.938 |

## MgTiH2N, polymorph S1

In r²SCAN, on a 8×8×2 mesh, the Fermi level is at 7.0347 eV. The settings and the last cycles are below, and then, as a sample of VASP's projections, those of the highest filled band at the first k-point. The atoms are 24 H, 12 N, 12 Mg, 12 Ti, in that order.

```
ENCUT = 500
ISMEAR = 0
SIGMA = 0.1
METAGGA = R2SCAN
LORBIT = 1
RWIGS = 0.6 0.85 1.41 1.45

       N       E                     dE             d eps       ncg     rms          rms(c)
DAV:   8    -0.478850469719E+03   -0.50591E-04   -0.84694E-04 23952   0.253E-01    0.607E-02
DAV:   9    -0.478850472748E+03   -0.30292E-05   -0.17149E-04 15440   0.154E-01
   1 F= -.47885047E+03 E0= -.47883779E+03  d E =-.253616E-01

band   124 # energy    5.92094705 # occ.  2.00000000
ion      s     py     pz     px    dxy    dyz    dz2    dxz  x2-y2  fy3x2   fxyz   fyz2    fz3   fxz2   fzx2    fx3    tot
    1  0.004  0.001  0.000  0.000  0.000  0.000  0.000  0.000  0.000  0.000  0.000  0.000  0.000  0.000  0.000  0.000  0.005
    2  0.001  0.000  0.000  0.000  0.000  0.000  0.000  0.000  0.000  0.000  0.000  0.000  0.000  0.000  0.000  0.000  0.001
    3  0.001  0.001  0.000  0.000  0.000  0.000  0.000  0.000  0.000  0.000  0.000  0.000  0.000  0.000  0.000  0.000  0.002
    4  0.001  0.000  0.000  0.000  0.000  0.000  0.000  0.000  0.000  0.000  0.000  0.000  0.000  0.000  0.000  0.000  0.001
    5  0.004  0.001  0.000  0.000  0.000  0.000  0.000  0.000  0.000  0.000  0.000  0.000  0.000  0.000  0.000  0.000  0.005
    6  0.001  0.000  0.000  0.000  0.000  0.000  0.000  0.000  0.000  0.000  0.000  0.000  0.000  0.000  0.000  0.000  0.001
    7  0.001  0.001  0.000  0.000  0.000  0.000  0.000  0.000  0.000  0.000  0.000  0.000  0.000  0.000  0.000  0.000  0.002
    8  0.001  0.000  0.000  0.000  0.000  0.000  0.000  0.000  0.000  0.000  0.000  0.000  0.000  0.000  0.000  0.000  0.001
    9  0.004  0.000  0.000  0.001  0.000  0.000  0.000  0.000  0.000  0.000  0.000  0.000  0.000  0.000  0.000  0.000  0.004
   10  0.001  0.000  0.000  0.000  0.000  0.000  0.000  0.000  0.000  0.000  0.000  0.000  0.000  0.000  0.000  0.000  0.001
   11  0.001  0.000  0.000  0.000  0.000  0.000  0.000  0.000  0.000  0.000  0.000  0.000  0.000  0.000  0.000  0.000  0.002
   12  0.001  0.000  0.000  0.000  0.000  0.000  0.000  0.000  0.000  0.000  0.000  0.000  0.000  0.000  0.000  0.000  0.001
   13  0.004  0.000  0.000  0.001  0.000  0.000  0.000  0.000  0.000  0.000  0.000  0.000  0.000  0.000  0.000  0.000  0.004
   14  0.001  0.000  0.000  0.000  0.000  0.000  0.000  0.000  0.000  0.000  0.000  0.000  0.000  0.000  0.000  0.000  0.001
   15  0.001  0.000  0.000  0.000  0.000  0.000  0.000  0.000  0.000  0.000  0.000  0.000  0.000  0.000  0.000  0.000  0.002
   16  0.001  0.000  0.000  0.000  0.000  0.000  0.000  0.000  0.000  0.000  0.000  0.000  0.000  0.000  0.000  0.000  0.001
   17  0.004  0.000  0.000  0.001  0.000  0.000  0.000  0.000  0.000  0.000  0.000  0.000  0.000  0.000  0.000  0.000  0.004
   18  0.001  0.000  0.000  0.000  0.000  0.000  0.000  0.000  0.000  0.000  0.000  0.000  0.000  0.000  0.000  0.000  0.001
   19  0.001  0.000  0.000  0.000  0.000  0.000  0.000  0.000  0.000  0.000  0.000  0.000  0.000  0.000  0.000  0.000  0.002
   20  0.001  0.000  0.000  0.000  0.000  0.000  0.000  0.000  0.000  0.000  0.000  0.000  0.000  0.000  0.000  0.000  0.001
   21  0.004  0.000  0.000  0.001  0.000  0.000  0.000  0.000  0.000  0.000  0.000  0.000  0.000  0.000  0.000  0.000  0.004
   22  0.001  0.000  0.000  0.000  0.000  0.000  0.000  0.000  0.000  0.000  0.000  0.000  0.000  0.000  0.000  0.000  0.001
   23  0.001  0.000  0.000  0.000  0.000  0.000  0.000  0.000  0.000  0.000  0.000  0.000  0.000  0.000  0.000  0.000  0.002
   24  0.001  0.000  0.000  0.000  0.000  0.000  0.000  0.000  0.000  0.000  0.000  0.000  0.000  0.000  0.000  0.000  0.001
   25  0.000  0.000  0.006  0.000  0.000  0.000  0.000  0.000  0.000  0.000  0.000  0.000  0.000  0.000  0.000  0.000  0.007
   26  0.000  0.000  0.007  0.000  0.000  0.000  0.000  0.000  0.000  0.000  0.000  0.000  0.000  0.000  0.000  0.000  0.007
   27  0.000  0.000  0.006  0.000  0.000  0.000  0.000  0.000  0.000  0.000  0.000  0.000  0.000  0.000  0.000  0.000  0.007
   28  0.000  0.000  0.007  0.000  0.000  0.000  0.000  0.000  0.000  0.000  0.000  0.000  0.000  0.000  0.000  0.000  0.007
   29  0.000  0.000  0.006  0.000  0.000  0.000  0.000  0.000  0.000  0.000  0.000  0.000  0.000  0.000  0.000  0.000  0.007
   30  0.000  0.000  0.007  0.000  0.000  0.000  0.000  0.000  0.000  0.000  0.000  0.000  0.000  0.000  0.000  0.000  0.007
   31  0.000  0.000  0.006  0.000  0.000  0.000  0.000  0.000  0.000  0.000  0.000  0.000  0.000  0.000  0.000  0.000  0.007
   32  0.000  0.000  0.019  0.000  0.000  0.000  0.001  0.000  0.000  0.000  0.000  0.000  0.000  0.000  0.000  0.000  0.019
   33  0.000  0.000  0.006  0.000  0.000  0.000  0.000  0.000  0.000  0.000  0.000  0.000  0.000  0.000  0.000  0.000  0.007
   34  0.000  0.000  0.019  0.000  0.000  0.000  0.001  0.000  0.000  0.000  0.000  0.000  0.000  0.000  0.000  0.000  0.019
   35  0.000  0.000  0.006  0.000  0.000  0.000  0.000  0.000  0.000  0.000  0.000  0.000  0.000  0.000  0.000  0.000  0.007
   36  0.000  0.000  0.007  0.000  0.000  0.000  0.000  0.000  0.000  0.000  0.000  0.000  0.000  0.000  0.000  0.000  0.007
   37  0.004  0.000  0.005  0.000  0.000  0.000  0.000  0.000  0.000  0.000  0.000  0.000  0.000  0.000  0.000  0.000  0.010
   38  0.000  0.000  0.001  0.000  0.000  0.000  0.000  0.000  0.000  0.000  0.000  0.000  0.000  0.000  0.000  0.000  0.002
   39  0.004  0.000  0.005  0.000  0.000  0.000  0.000  0.000  0.000  0.000  0.000  0.000  0.000  0.000  0.000  0.000  0.010
   40  0.000  0.000  0.001  0.000  0.000  0.000  0.000  0.000  0.000  0.000  0.000  0.000  0.000  0.000  0.000  0.000  0.002
   41  0.004  0.000  0.005  0.000  0.000  0.000  0.000  0.000  0.000  0.000  0.000  0.000  0.000  0.000  0.000  0.000  0.010
   42  0.000  0.000  0.001  0.000  0.000  0.000  0.000  0.000  0.000  0.000  0.000  0.000  0.000  0.000  0.000  0.000  0.002
   43  0.007  0.000  0.002  0.000  0.000  0.000  0.000  0.000  0.000  0.000  0.000  0.000  0.000  0.000  0.000  0.000  0.010
   44  0.000  0.000  0.001  0.000  0.000  0.000  0.000  0.000  0.000  0.000  0.000  0.000  0.000  0.000  0.000  0.000  0.002
   45  0.007  0.000  0.002  0.000  0.000  0.000  0.000  0.000  0.000  0.000  0.000  0.000  0.000  0.000  0.000  0.000  0.010
   46  0.000  0.000  0.001  0.000  0.000  0.000  0.000  0.000  0.000  0.000  0.000  0.000  0.000  0.000  0.000  0.000  0.001
   47  0.004  0.000  0.005  0.000  0.000  0.000  0.000  0.000  0.000  0.000  0.000  0.000  0.000  0.000  0.000  0.000  0.010
   48  0.000  0.000  0.001  0.000  0.000  0.000  0.000  0.000  0.000  0.000  0.000  0.000  0.000  0.000  0.000  0.000  0.001
   49  0.000  0.000  0.000  0.000  0.000  0.000  0.001  0.000  0.004  0.001  0.000  0.000  0.001  0.000  0.000  0.000  0.007
   50  0.000  0.004  0.001  0.000  0.000  0.048  0.009  0.000  0.012  0.001  0.000  0.000  0.001  0.000  0.000  0.000  0.077
   51  0.000  0.000  0.000  0.000  0.000  0.000  0.001  0.000  0.004  0.001  0.000  0.000  0.001  0.000  0.000  0.000  0.007
   52  0.000  0.004  0.001  0.000  0.000  0.048  0.009  0.000  0.012  0.001  0.000  0.000  0.001  0.000  0.000  0.000  0.077
   53  0.000  0.000  0.000  0.000  0.003  0.000  0.001  0.000  0.001  0.001  0.000  0.000  0.001  0.000  0.000  0.000  0.007
   54  0.000  0.001  0.001  0.003  0.009  0.012  0.009  0.036  0.003  0.001  0.000  0.000  0.001  0.000  0.000  0.000  0.077
   55  0.000  0.000  0.000  0.000  0.003  0.000  0.001  0.000  0.001  0.001  0.000  0.000  0.001  0.000  0.000  0.000  0.007
   56  0.000  0.001  0.001  0.003  0.009  0.012  0.009  0.036  0.003  0.001  0.000  0.000  0.001  0.000  0.000  0.000  0.077
   57  0.000  0.000  0.000  0.000  0.003  0.000  0.001  0.000  0.001  0.001  0.000  0.000  0.001  0.000  0.000  0.000  0.007
   58  0.000  0.001  0.000  0.003  0.009  0.012  0.009  0.036  0.003  0.001  0.000  0.000  0.001  0.000  0.000  0.000  0.077
   59  0.000  0.000  0.000  0.000  0.003  0.000  0.001  0.000  0.001  0.001  0.000  0.000  0.001  0.000  0.000  0.000  0.007
   60  0.000  0.001  0.000  0.003  0.009  0.012  0.009  0.036  0.003  0.001  0.000  0.000  0.001  0.000  0.000  0.000  0.077
tot    0.076  0.018  0.132  0.018  0.048  0.144  0.064  0.145  0.048  0.017  0.001  0.001  0.012  0.001  0.001  0.001  0.726
```

In LAK, on a 8×8×2 mesh, the Fermi level is at 7.2828 eV. The settings and the last cycles are below, and then, as a sample of VASP's projections, those of the highest filled band at the first k-point. The atoms are 24 H, 12 N, 12 Mg, 12 Ti, in that order.

```
ENCUT = 500
ISMEAR = 0
SIGMA = 0.1
METAGGA = LAK
LORBIT = 1
RWIGS = 0.6 0.85 1.41 1.45

       N       E                     dE             d eps       ncg     rms          rms(c)
DAV:   9    -0.286545042358E+03   -0.17654E-03   -0.67693E-04 21752   0.253E-01    0.496E-02
DAV:  10    -0.286545071544E+03   -0.29186E-04   -0.31618E-04 17688   0.161E-01
   1 F= -.28654507E+03 E0= -.28653272E+03  d E =-.246942E-01

band   124 # energy    6.09747374 # occ.  2.00000000
ion      s     py     pz     px    dxy    dyz    dz2    dxz  x2-y2  fy3x2   fxyz   fyz2    fz3   fxz2   fzx2    fx3    tot
    1  0.003  0.001  0.000  0.000  0.000  0.000  0.000  0.000  0.000  0.000  0.000  0.000  0.000  0.000  0.000  0.000  0.004
    2  0.001  0.000  0.000  0.000  0.000  0.000  0.000  0.000  0.000  0.000  0.000  0.000  0.000  0.000  0.000  0.000  0.001
    3  0.001  0.001  0.000  0.000  0.000  0.000  0.000  0.000  0.000  0.000  0.000  0.000  0.000  0.000  0.000  0.000  0.002
    4  0.001  0.000  0.000  0.000  0.000  0.000  0.000  0.000  0.000  0.000  0.000  0.000  0.000  0.000  0.000  0.000  0.001
    5  0.003  0.001  0.000  0.000  0.000  0.000  0.000  0.000  0.000  0.000  0.000  0.000  0.000  0.000  0.000  0.000  0.004
    6  0.001  0.000  0.000  0.000  0.000  0.000  0.000  0.000  0.000  0.000  0.000  0.000  0.000  0.000  0.000  0.000  0.001
    7  0.001  0.001  0.000  0.000  0.000  0.000  0.000  0.000  0.000  0.000  0.000  0.000  0.000  0.000  0.000  0.000  0.002
    8  0.001  0.000  0.000  0.000  0.000  0.000  0.000  0.000  0.000  0.000  0.000  0.000  0.000  0.000  0.000  0.000  0.001
    9  0.003  0.000  0.000  0.001  0.000  0.000  0.000  0.000  0.000  0.000  0.000  0.000  0.000  0.000  0.000  0.000  0.004
   10  0.001  0.000  0.000  0.000  0.000  0.000  0.000  0.000  0.000  0.000  0.000  0.000  0.000  0.000  0.000  0.000  0.001
   11  0.001  0.000  0.000  0.000  0.000  0.000  0.000  0.000  0.000  0.000  0.000  0.000  0.000  0.000  0.000  0.000  0.002
   12  0.001  0.000  0.000  0.000  0.000  0.000  0.000  0.000  0.000  0.000  0.000  0.000  0.000  0.000  0.000  0.000  0.001
   13  0.003  0.000  0.000  0.001  0.000  0.000  0.000  0.000  0.000  0.000  0.000  0.000  0.000  0.000  0.000  0.000  0.004
   14  0.001  0.000  0.000  0.000  0.000  0.000  0.000  0.000  0.000  0.000  0.000  0.000  0.000  0.000  0.000  0.000  0.001
   15  0.001  0.000  0.000  0.000  0.000  0.000  0.000  0.000  0.000  0.000  0.000  0.000  0.000  0.000  0.000  0.000  0.002
   16  0.001  0.000  0.000  0.000  0.000  0.000  0.000  0.000  0.000  0.000  0.000  0.000  0.000  0.000  0.000  0.000  0.001
   17  0.003  0.000  0.000  0.001  0.000  0.000  0.000  0.000  0.000  0.000  0.000  0.000  0.000  0.000  0.000  0.000  0.004
   18  0.001  0.000  0.000  0.000  0.000  0.000  0.000  0.000  0.000  0.000  0.000  0.000  0.000  0.000  0.000  0.000  0.001
   19  0.001  0.000  0.000  0.000  0.000  0.000  0.000  0.000  0.000  0.000  0.000  0.000  0.000  0.000  0.000  0.000  0.002
   20  0.001  0.000  0.000  0.000  0.000  0.000  0.000  0.000  0.000  0.000  0.000  0.000  0.000  0.000  0.000  0.000  0.001
   21  0.003  0.000  0.000  0.001  0.000  0.000  0.000  0.000  0.000  0.000  0.000  0.000  0.000  0.000  0.000  0.000  0.004
   22  0.001  0.000  0.000  0.000  0.000  0.000  0.000  0.000  0.000  0.000  0.000  0.000  0.000  0.000  0.000  0.000  0.001
   23  0.001  0.000  0.000  0.000  0.000  0.000  0.000  0.000  0.000  0.000  0.000  0.000  0.000  0.000  0.000  0.000  0.002
   24  0.001  0.000  0.000  0.000  0.000  0.000  0.000  0.000  0.000  0.000  0.000  0.000  0.000  0.000  0.000  0.000  0.001
   25  0.000  0.000  0.004  0.000  0.000  0.000  0.000  0.000  0.000  0.000  0.000  0.000  0.000  0.000  0.000  0.000  0.005
   26  0.000  0.000  0.005  0.000  0.000  0.000  0.000  0.000  0.000  0.000  0.000  0.000  0.000  0.000  0.000  0.000  0.005
   27  0.000  0.000  0.004  0.000  0.000  0.000  0.000  0.000  0.000  0.000  0.000  0.000  0.000  0.000  0.000  0.000  0.005
   28  0.000  0.000  0.005  0.000  0.000  0.000  0.000  0.000  0.000  0.000  0.000  0.000  0.000  0.000  0.000  0.000  0.005
   29  0.000  0.000  0.004  0.000  0.000  0.000  0.000  0.000  0.000  0.000  0.000  0.000  0.000  0.000  0.000  0.000  0.005
   30  0.000  0.000  0.005  0.000  0.000  0.000  0.000  0.000  0.000  0.000  0.000  0.000  0.000  0.000  0.000  0.000  0.005
   31  0.000  0.000  0.004  0.000  0.000  0.000  0.000  0.000  0.000  0.000  0.000  0.000  0.000  0.000  0.000  0.000  0.005
   32  0.000  0.000  0.017  0.000  0.000  0.000  0.001  0.000  0.000  0.000  0.000  0.000  0.000  0.000  0.000  0.000  0.017
   33  0.000  0.000  0.004  0.000  0.000  0.000  0.000  0.000  0.000  0.000  0.000  0.000  0.000  0.000  0.000  0.000  0.005
   34  0.000  0.000  0.017  0.000  0.000  0.000  0.001  0.000  0.000  0.000  0.000  0.000  0.000  0.000  0.000  0.000  0.017
   35  0.000  0.000  0.004  0.000  0.000  0.000  0.000  0.000  0.000  0.000  0.000  0.000  0.000  0.000  0.000  0.000  0.005
   36  0.000  0.000  0.005  0.000  0.000  0.000  0.000  0.000  0.000  0.000  0.000  0.000  0.000  0.000  0.000  0.000  0.005
   37  0.005  0.000  0.005  0.000  0.000  0.000  0.000  0.000  0.000  0.000  0.000  0.000  0.000  0.000  0.000  0.000  0.010
   38  0.000  0.000  0.001  0.000  0.000  0.000  0.000  0.000  0.000  0.000  0.000  0.000  0.000  0.000  0.000  0.000  0.001
   39  0.005  0.000  0.004  0.000  0.000  0.000  0.000  0.000  0.000  0.000  0.000  0.000  0.000  0.000  0.000  0.000  0.010
   40  0.000  0.000  0.001  0.000  0.000  0.000  0.000  0.000  0.000  0.000  0.000  0.000  0.000  0.000  0.000  0.000  0.001
   41  0.005  0.000  0.004  0.000  0.000  0.000  0.000  0.000  0.000  0.000  0.000  0.000  0.000  0.000  0.000  0.000  0.010
   42  0.000  0.000  0.001  0.000  0.000  0.000  0.000  0.000  0.000  0.000  0.000  0.000  0.000  0.000  0.000  0.000  0.001
   43  0.008  0.000  0.002  0.000  0.000  0.000  0.000  0.000  0.000  0.000  0.000  0.000  0.000  0.000  0.000  0.000  0.011
   44  0.000  0.000  0.001  0.000  0.000  0.000  0.000  0.000  0.000  0.000  0.000  0.000  0.000  0.000  0.000  0.000  0.001
   45  0.008  0.000  0.002  0.000  0.000  0.000  0.000  0.000  0.000  0.000  0.000  0.000  0.000  0.000  0.000  0.000  0.011
   46  0.000  0.000  0.000  0.000  0.000  0.000  0.000  0.000  0.000  0.000  0.000  0.000  0.000  0.000  0.000  0.000  0.001
   47  0.005  0.000  0.005  0.000  0.000  0.000  0.000  0.000  0.000  0.000  0.000  0.000  0.000  0.000  0.000  0.000  0.010
   48  0.000  0.000  0.000  0.000  0.000  0.000  0.000  0.000  0.000  0.000  0.000  0.000  0.000  0.000  0.000  0.000  0.001
   49  0.000  0.000  0.000  0.000  0.000  0.000  0.001  0.000  0.004  0.001  0.000  0.000  0.000  0.000  0.000  0.000  0.007
   50  0.000  0.004  0.000  0.000  0.000  0.053  0.007  0.000  0.014  0.001  0.000  0.000  0.001  0.000  0.000  0.000  0.081
   51  0.000  0.000  0.000  0.000  0.000  0.000  0.001  0.000  0.004  0.001  0.000  0.000  0.000  0.000  0.000  0.000  0.007
   52  0.000  0.004  0.000  0.000  0.000  0.053  0.007  0.000  0.014  0.001  0.000  0.000  0.001  0.000  0.000  0.000  0.081
   53  0.000  0.000  0.000  0.000  0.003  0.000  0.001  0.000  0.001  0.001  0.000  0.000  0.000  0.000  0.000  0.000  0.006
   54  0.000  0.001  0.000  0.003  0.010  0.013  0.007  0.039  0.003  0.001  0.000  0.000  0.001  0.000  0.000  0.000  0.080
   55  0.000  0.000  0.000  0.000  0.003  0.000  0.001  0.000  0.001  0.001  0.000  0.000  0.000  0.000  0.000  0.000  0.006
   56  0.000  0.001  0.000  0.003  0.010  0.013  0.007  0.039  0.003  0.001  0.000  0.000  0.001  0.000  0.000  0.000  0.080
   57  0.000  0.000  0.000  0.000  0.003  0.000  0.001  0.000  0.001  0.001  0.000  0.000  0.000  0.000  0.000  0.000  0.007
   58  0.000  0.001  0.000  0.003  0.010  0.013  0.007  0.039  0.003  0.001  0.000  0.000  0.001  0.000  0.000  0.000  0.080
   59  0.000  0.000  0.000  0.000  0.003  0.000  0.001  0.000  0.001  0.001  0.000  0.000  0.000  0.000  0.000  0.000  0.007
   60  0.000  0.001  0.000  0.003  0.010  0.013  0.007  0.039  0.003  0.001  0.000  0.000  0.001  0.000  0.000  0.000  0.080
tot    0.070  0.019  0.107  0.019  0.052  0.157  0.053  0.157  0.052  0.014  0.001  0.001  0.009  0.001  0.001  0.001  0.716
```

The filled states of r²SCAN, per eV and atom, summed from VASP's projections with a Gaussian of standard deviation 0.15 eV, and the two spectra in barns per eV and atom, are below. Rows with next to no filled states are left out.

| Binding energy (eV) | H s | N s | N p | Mg s | Mg p | Mg d | Mg f | Ti s | Ti p | Ti d | Ti f | At 1.5 keV | At 6 keV |
| --- | --- | --- | --- | --- | --- | --- | --- | --- | --- | --- | --- | --- | --- |
| -0.4 | 0.000 | 0.000 | 0.000 | 0.000 | 0.000 | 0.000 | 0.000 | 0.000 | 0.000 | 0.001 | 0.000 | 0.398 | 0.00153 |
| -0.2 | 0.000 | 0.000 | 0.000 | 0.000 | 0.000 | 0.000 | 0.000 | 0.000 | 0.000 | 0.008 | 0.000 | 1.27 | 0.00518 |
| 0.0 | 0.000 | 0.000 | 0.001 | 0.000 | 0.000 | 0.000 | 0.000 | 0.000 | 0.000 | 0.028 | 0.000 | 2.65 | 0.0116 |
| 0.2 | 0.001 | 0.000 | 0.002 | 0.000 | 0.000 | 0.000 | 0.000 | 0.000 | 0.000 | 0.042 | 0.001 | 3.95 | 0.0187 |
| 0.4 | 0.001 | 0.000 | 0.003 | 0.000 | 0.000 | 0.001 | 0.000 | 0.000 | 0.000 | 0.046 | 0.001 | 4.77 | 0.0245 |
| 0.6 | 0.001 | 0.000 | 0.004 | 0.000 | 0.000 | 0.001 | 0.000 | 0.000 | 0.000 | 0.045 | 0.001 | 5.52 | 0.0307 |
| 0.8 | 0.001 | 0.000 | 0.005 | 0.000 | 0.001 | 0.001 | 0.000 | 0.000 | 0.000 | 0.054 | 0.001 | 6.98 | 0.0427 |
| 1.0 | 0.001 | 0.000 | 0.007 | 0.001 | 0.002 | 0.001 | 0.000 | 0.000 | 0.001 | 0.074 | 0.001 | 9.37 | 0.0641 |
| 1.2 | 0.002 | 0.000 | 0.009 | 0.003 | 0.003 | 0.002 | 0.000 | 0.000 | 0.002 | 0.099 | 0.002 | 11.6 | 0.0872 |
| 1.4 | 0.002 | 0.000 | 0.010 | 0.004 | 0.003 | 0.002 | 0.000 | 0.000 | 0.002 | 0.094 | 0.002 | 12.3 | 0.098 |
| 1.6 | 0.002 | 0.000 | 0.014 | 0.004 | 0.003 | 0.002 | 0.000 | 0.000 | 0.002 | 0.083 | 0.002 | 10.9 | 0.0891 |
| 1.8 | 0.003 | 0.000 | 0.015 | 0.002 | 0.002 | 0.002 | 0.000 | 0.000 | 0.002 | 0.052 | 0.002 | 7.86 | 0.0654 |
| 2.0 | 0.004 | 0.000 | 0.015 | 0.001 | 0.001 | 0.001 | 0.000 | 0.000 | 0.001 | 0.020 | 0.002 | 4.71 | 0.0406 |
| 2.2 | 0.003 | 0.000 | 0.011 | 0.000 | 0.001 | 0.001 | 0.000 | 0.000 | 0.001 | 0.005 | 0.002 | 2.9 | 0.027 |
| 2.4 | 0.002 | 0.000 | 0.014 | 0.000 | 0.001 | 0.001 | 0.000 | 0.000 | 0.001 | 0.007 | 0.002 | 3.1 | 0.0307 |
| 2.6 | 0.004 | 0.000 | 0.032 | 0.000 | 0.001 | 0.002 | 0.001 | 0.000 | 0.002 | 0.016 | 0.003 | 5.39 | 0.0552 |
| 2.8 | 0.007 | 0.000 | 0.050 | 0.000 | 0.003 | 0.004 | 0.001 | 0.001 | 0.003 | 0.026 | 0.004 | 10.2 | 0.112 |
| 3.0 | 0.026 | 0.001 | 0.094 | 0.001 | 0.008 | 0.011 | 0.003 | 0.002 | 0.009 | 0.048 | 0.006 | 17.8 | 0.211 |
| 3.2 | 0.053 | 0.001 | 0.156 | 0.003 | 0.016 | 0.024 | 0.005 | 0.003 | 0.018 | 0.068 | 0.009 | 24.8 | 0.314 |
| 3.4 | 0.055 | 0.001 | 0.146 | 0.003 | 0.016 | 0.025 | 0.004 | 0.004 | 0.019 | 0.060 | 0.008 | 26.7 | 0.354 |
| 3.6 | 0.046 | 0.001 | 0.105 | 0.003 | 0.014 | 0.020 | 0.003 | 0.004 | 0.014 | 0.047 | 0.005 | 23.9 | 0.327 |
| 3.8 | 0.031 | 0.001 | 0.085 | 0.002 | 0.013 | 0.013 | 0.002 | 0.003 | 0.011 | 0.043 | 0.005 | 20.8 | 0.281 |
| 4.0 | 0.024 | 0.001 | 0.081 | 0.002 | 0.015 | 0.009 | 0.002 | 0.002 | 0.011 | 0.043 | 0.005 | 19.3 | 0.252 |
| 4.2 | 0.027 | 0.001 | 0.079 | 0.003 | 0.016 | 0.008 | 0.002 | 0.002 | 0.012 | 0.047 | 0.005 | 18.9 | 0.239 |
| 4.4 | 0.034 | 0.000 | 0.065 | 0.003 | 0.017 | 0.008 | 0.002 | 0.001 | 0.011 | 0.045 | 0.004 | 18.8 | 0.234 |
| 4.6 | 0.051 | 0.000 | 0.052 | 0.004 | 0.021 | 0.011 | 0.002 | 0.001 | 0.011 | 0.044 | 0.003 | 20 | 0.25 |
| 4.8 | 0.055 | 0.000 | 0.059 | 0.006 | 0.021 | 0.013 | 0.002 | 0.001 | 0.012 | 0.048 | 0.003 | 25.4 | 0.314 |
| 5.0 | 0.048 | 0.001 | 0.134 | 0.009 | 0.021 | 0.010 | 0.001 | 0.002 | 0.020 | 0.101 | 0.007 | 35.6 | 0.422 |
| 5.2 | 0.049 | 0.001 | 0.213 | 0.009 | 0.021 | 0.007 | 0.001 | 0.003 | 0.031 | 0.170 | 0.011 | 44.7 | 0.518 |
| 5.4 | 0.061 | 0.001 | 0.173 | 0.008 | 0.024 | 0.006 | 0.001 | 0.003 | 0.034 | 0.150 | 0.008 | 46.3 | 0.553 |
| 5.6 | 0.055 | 0.001 | 0.120 | 0.007 | 0.021 | 0.005 | 0.001 | 0.004 | 0.030 | 0.107 | 0.005 | 41.8 | 0.549 |
| 5.8 | 0.029 | 0.001 | 0.092 | 0.006 | 0.012 | 0.003 | 0.001 | 0.005 | 0.026 | 0.068 | 0.003 | 38.1 | 0.583 |
| 6.0 | 0.020 | 0.002 | 0.094 | 0.008 | 0.011 | 0.003 | 0.001 | 0.009 | 0.027 | 0.053 | 0.003 | 39.7 | 0.703 |
| 6.2 | 0.024 | 0.003 | 0.119 | 0.014 | 0.017 | 0.004 | 0.001 | 0.013 | 0.034 | 0.058 | 0.003 | 42.7 | 0.831 |
| 6.4 | 0.023 | 0.002 | 0.095 | 0.017 | 0.017 | 0.003 | 0.000 | 0.012 | 0.025 | 0.045 | 0.002 | 41.4 | 0.871 |
| 6.6 | 0.024 | 0.002 | 0.067 | 0.016 | 0.014 | 0.003 | 0.000 | 0.014 | 0.015 | 0.037 | 0.002 | 38.2 | 0.879 |
| 6.8 | 0.030 | 0.002 | 0.064 | 0.017 | 0.016 | 0.003 | 0.000 | 0.017 | 0.013 | 0.038 | 0.002 | 36.5 | 0.908 |
| 7.0 | 0.031 | 0.002 | 0.058 | 0.017 | 0.015 | 0.003 | 0.000 | 0.019 | 0.013 | 0.034 | 0.002 | 33.9 | 0.883 |
| 7.2 | 0.024 | 0.001 | 0.038 | 0.013 | 0.010 | 0.002 | 0.000 | 0.015 | 0.009 | 0.024 | 0.001 | 28.2 | 0.76 |
| 7.4 | 0.020 | 0.001 | 0.022 | 0.010 | 0.006 | 0.001 | 0.000 | 0.011 | 0.005 | 0.015 | 0.001 | 22.5 | 0.631 |
| 7.6 | 0.020 | 0.001 | 0.019 | 0.008 | 0.006 | 0.001 | 0.000 | 0.012 | 0.005 | 0.014 | 0.000 | 20 | 0.585 |
| 7.8 | 0.022 | 0.001 | 0.020 | 0.008 | 0.007 | 0.001 | 0.000 | 0.014 | 0.005 | 0.015 | 0.000 | 19.5 | 0.585 |
| 8.0 | 0.023 | 0.001 | 0.016 | 0.008 | 0.008 | 0.001 | 0.000 | 0.013 | 0.005 | 0.013 | 0.000 | 17.9 | 0.542 |
| 8.2 | 0.019 | 0.000 | 0.008 | 0.008 | 0.007 | 0.001 | 0.000 | 0.008 | 0.003 | 0.008 | 0.000 | 14.6 | 0.442 |
| 8.4 | 0.017 | 0.000 | 0.005 | 0.007 | 0.006 | 0.001 | 0.000 | 0.007 | 0.002 | 0.006 | 0.000 | 11.1 | 0.334 |
| 8.6 | 0.010 | 0.000 | 0.003 | 0.005 | 0.003 | 0.000 | 0.000 | 0.004 | 0.001 | 0.003 | 0.000 | 8.43 | 0.251 |
| 8.8 | 0.012 | 0.000 | 0.001 | 0.006 | 0.004 | 0.000 | 0.000 | 0.003 | 0.002 | 0.002 | 0.000 | 7.02 | 0.206 |
| 9.0 | 0.011 | 0.000 | 0.001 | 0.006 | 0.003 | 0.000 | 0.000 | 0.003 | 0.002 | 0.002 | 0.000 | 6.22 | 0.18 |
| 9.2 | 0.007 | 0.000 | 0.000 | 0.004 | 0.002 | 0.000 | 0.000 | 0.002 | 0.001 | 0.001 | 0.000 | 5.67 | 0.163 |
| 9.4 | 0.010 | 0.000 | 0.000 | 0.006 | 0.002 | 0.000 | 0.000 | 0.002 | 0.001 | 0.001 | 0.000 | 5.74 | 0.165 |
| 9.6 | 0.010 | 0.000 | 0.000 | 0.007 | 0.002 | 0.000 | 0.000 | 0.003 | 0.001 | 0.001 | 0.000 | 5.85 | 0.169 |
| 9.8 | 0.007 | 0.000 | 0.000 | 0.006 | 0.001 | 0.000 | 0.000 | 0.002 | 0.001 | 0.001 | 0.000 | 5.79 | 0.167 |
| 10.0 | 0.009 | 0.000 | 0.000 | 0.008 | 0.002 | 0.000 | 0.000 | 0.002 | 0.001 | 0.001 | 0.000 | 5.9 | 0.171 |
| 10.2 | 0.008 | 0.000 | 0.000 | 0.007 | 0.001 | 0.000 | 0.000 | 0.002 | 0.001 | 0.000 | 0.000 | 5.87 | 0.17 |
| 10.4 | 0.008 | 0.000 | 0.000 | 0.008 | 0.001 | 0.000 | 0.000 | 0.002 | 0.001 | 0.000 | 0.000 | 5.34 | 0.155 |
| 10.6 | 0.006 | 0.000 | 0.000 | 0.006 | 0.000 | 0.000 | 0.000 | 0.002 | 0.001 | 0.000 | 0.000 | 4 | 0.116 |
| 10.8 | 0.002 | 0.000 | 0.000 | 0.002 | 0.000 | 0.000 | 0.000 | 0.001 | 0.000 | 0.000 | 0.000 | 2.14 | 0.0621 |
| 14.8 | 0.000 | 0.002 | 0.000 | 0.000 | 0.000 | 0.000 | 0.000 | 0.000 | 0.000 | 0.000 | 0.000 | 15.4 | 0.272 |
| 15.0 | 0.000 | 0.038 | 0.000 | 0.000 | 0.002 | 0.001 | 0.000 | 0.000 | 0.003 | 0.003 | 0.001 | 46.5 | 0.826 |
| 15.2 | 0.000 | 0.132 | 0.000 | 0.001 | 0.006 | 0.004 | 0.001 | 0.002 | 0.010 | 0.011 | 0.002 | 84.6 | 1.51 |
| 15.4 | 0.000 | 0.142 | 0.000 | 0.003 | 0.007 | 0.004 | 0.001 | 0.003 | 0.011 | 0.011 | 0.002 | 102 | 1.84 |
| 15.6 | 0.000 | 0.108 | 0.000 | 0.004 | 0.005 | 0.002 | 0.001 | 0.003 | 0.008 | 0.008 | 0.002 | 95.2 | 1.74 |
| 15.8 | 0.000 | 0.097 | 0.000 | 0.006 | 0.004 | 0.001 | 0.001 | 0.004 | 0.008 | 0.006 | 0.002 | 79.1 | 1.47 |
| 16.0 | 0.000 | 0.059 | 0.000 | 0.004 | 0.002 | 0.000 | 0.000 | 0.003 | 0.006 | 0.003 | 0.001 | 66.5 | 1.23 |
| 16.2 | 0.000 | 0.051 | 0.000 | 0.001 | 0.000 | 0.000 | 0.000 | 0.001 | 0.006 | 0.008 | 0.001 | 76.2 | 1.39 |
| 16.4 | 0.000 | 0.153 | 0.000 | 0.000 | 0.000 | 0.000 | 0.000 | 0.005 | 0.016 | 0.026 | 0.004 | 105 | 1.92 |
| 16.6 | 0.000 | 0.164 | 0.000 | 0.000 | 0.000 | 0.000 | 0.000 | 0.009 | 0.018 | 0.025 | 0.004 | 113 | 2.11 |
| 16.8 | 0.000 | 0.088 | 0.000 | 0.000 | 0.000 | 0.000 | 0.000 | 0.009 | 0.010 | 0.009 | 0.002 | 88.5 | 1.71 |
| 17.0 | 0.000 | 0.052 | 0.000 | 0.000 | 0.000 | 0.000 | 0.000 | 0.009 | 0.006 | 0.003 | 0.001 | 59.2 | 1.21 |
| 17.2 | 0.000 | 0.039 | 0.000 | 0.000 | 0.000 | 0.000 | 0.000 | 0.009 | 0.004 | 0.001 | 0.001 | 40.6 | 0.877 |
| 17.4 | 0.000 | 0.029 | 0.000 | 0.000 | 0.000 | 0.000 | 0.000 | 0.008 | 0.002 | 0.000 | 0.000 | 27.6 | 0.62 |
| 17.6 | 0.000 | 0.013 | 0.000 | 0.000 | 0.000 | 0.000 | 0.000 | 0.004 | 0.001 | 0.000 | 0.000 | 15.5 | 0.355 |
| 17.8 | 0.000 | 0.002 | 0.000 | 0.000 | 0.000 | 0.000 | 0.000 | 0.001 | 0.000 | 0.000 | 0.000 | 6.09 | 0.141 |

The peaks at 1.5 keV are below. A peak's place in LAK is the energy that has the same share of the electrons above it.

| Phase | Binding energy (eV) | In LAK (eV) | Height (b/eV per atom) | Made of |
| --- | --- | --- | --- | --- |
| S1 | 1.4 ± 0.1 | 1.5 | 12.3 | Ti d 70%, Mg s 13%, Ti p 10% |
| S1 | 3.4 ± 0.2 | 3.6 | 26.7 | Ti p 34%, Ti d 21%, N p 20%, Ti s 10% |
| S1 | 5.3 ± 0.1 | 5.4 | 46.6 | Ti p 36%, Ti d 29%, N p 15% |
| S1 | 6.2 ± 0.1 | 6.3 | 42.7 | Ti p 37%, Ti s 20%, Mg s 13%, Ti d 12% |
| S1 | 15.4 ± 0.5 | 15.9 | 102 | N s 90% |
| S1 | 16.5 ± 0.6 | 17.1 | 114 | N s 87% |

## MgH2, a competing phase

In r²SCAN, on a 9×6×6 mesh, the highest filled level is at -0.7779 eV. The settings and the last cycles are below, and then, as a sample of VASP's projections, those of the highest filled band at the first k-point. The atoms are 4 H, 2 Mg, in that order.

```
ENCUT = 500
ISMEAR = 0
SIGMA = 0.03
METAGGA = R2SCAN
LORBIT = 1
RWIGS = 0.6 1.41

       N       E                     dE             d eps       ncg     rms          rms(c)
DAV:   5    -0.237050290590E+02    0.31604E-04   -0.25850E-05  1952   0.214E-02    0.491E-03
DAV:   6    -0.237050301016E+02   -0.10425E-05   -0.31343E-06   912   0.867E-03
   1 F= -.23705030E+02 E0= -.23705030E+02  d E =-.213342E-12

band     4 # energy   -1.17130726 # occ.  2.00000000
ion      s     py     pz     px    dxy    dyz    dz2    dxz  x2-y2    tot
    1  0.078  0.000  0.000  0.000  0.000  0.000  0.000  0.000  0.000  0.079
    2  0.078  0.000  0.000  0.000  0.000  0.000  0.000  0.000  0.000  0.079
    3  0.078  0.000  0.000  0.000  0.000  0.000  0.000  0.000  0.000  0.079
    4  0.078  0.000  0.000  0.000  0.000  0.000  0.000  0.000  0.000  0.079
    5  0.074  0.000  0.000  0.000  0.026  0.000  0.039  0.000  0.000  0.138
    6  0.074  0.000  0.000  0.000  0.026  0.000  0.039  0.000  0.000  0.138
tot    0.461  0.002  0.000  0.002  0.053  0.000  0.077  0.000  0.000  0.594
```

In LAK, on a 9×6×6 mesh, the highest filled level is at -0.8324 eV. The settings and the last cycles are below, and then, as a sample of VASP's projections, those of the highest filled band at the first k-point. The atoms are 4 H, 2 Mg, in that order.

```
ENCUT = 500
ISMEAR = 0
SIGMA = 0.03
METAGGA = LAK
LORBIT = 1
RWIGS = 0.6 1.41

       N       E                     dE             d eps       ncg     rms          rms(c)
DAV:   7    -0.173112742588E+02    0.79695E-05   -0.35537E-06  1032   0.823E-03    0.396E-03
DAV:   8    -0.173112778930E+02   -0.36342E-05   -0.46891E-07   864   0.398E-03
   1 F= -.17311278E+02 E0= -.17311278E+02  d E =-.225679E-14

band     4 # energy   -1.22685476 # occ.  2.00000000
ion      s     py     pz     px    dxy    dyz    dz2    dxz  x2-y2    tot
    1  0.079  0.000  0.000  0.000  0.000  0.000  0.000  0.000  0.000  0.079
    2  0.079  0.000  0.000  0.000  0.000  0.000  0.000  0.000  0.000  0.079
    3  0.079  0.000  0.000  0.000  0.000  0.000  0.000  0.000  0.000  0.079
    4  0.079  0.000  0.000  0.000  0.000  0.000  0.000  0.000  0.000  0.079
    5  0.071  0.000  0.000  0.000  0.027  0.000  0.038  0.000  0.000  0.137
    6  0.071  0.000  0.000  0.000  0.027  0.000  0.038  0.000  0.000  0.137
tot    0.457  0.001  0.000  0.001  0.055  0.000  0.077  0.000  0.000  0.592
```

The filled states of r²SCAN, per eV and atom, summed from VASP's projections with a Gaussian of standard deviation 0.15 eV, and the two spectra in barns per eV and atom, are below. Rows with next to no filled states are left out.

| Binding energy (eV) | H s | Mg s | Mg p | Mg d | At 1.5 keV | At 6 keV |
| --- | --- | --- | --- | --- | --- | --- |
| -0.4 | 0.000 | 0.000 | 0.000 | 0.000 | 0.318 | 0.00517 |
| -0.2 | 0.010 | 0.001 | 0.002 | 0.003 | 1.18 | 0.0186 |
| 0.0 | 0.052 | 0.002 | 0.012 | 0.015 | 2.91 | 0.045 |
| 0.2 | 0.104 | 0.004 | 0.026 | 0.029 | 5.29 | 0.0827 |
| 0.4 | 0.152 | 0.008 | 0.039 | 0.040 | 7.7 | 0.125 |
| 0.6 | 0.150 | 0.010 | 0.041 | 0.039 | 9.57 | 0.163 |
| 0.8 | 0.151 | 0.014 | 0.044 | 0.038 | 10.7 | 0.189 |
| 1.0 | 0.147 | 0.016 | 0.046 | 0.035 | 10.1 | 0.176 |
| 1.2 | 0.086 | 0.006 | 0.036 | 0.016 | 7.67 | 0.124 |
| 1.4 | 0.059 | 0.002 | 0.032 | 0.008 | 5.71 | 0.0815 |
| 1.6 | 0.058 | 0.004 | 0.033 | 0.007 | 5.39 | 0.0765 |
| 1.8 | 0.050 | 0.005 | 0.030 | 0.005 | 6.39 | 0.0994 |
| 2.0 | 0.064 | 0.008 | 0.041 | 0.005 | 8.54 | 0.143 |
| 2.2 | 0.086 | 0.014 | 0.056 | 0.006 | 10.8 | 0.191 |
| 2.4 | 0.083 | 0.017 | 0.053 | 0.006 | 11.1 | 0.206 |
| 2.6 | 0.047 | 0.011 | 0.030 | 0.003 | 9.79 | 0.193 |
| 2.8 | 0.033 | 0.013 | 0.018 | 0.002 | 9.61 | 0.206 |
| 3.0 | 0.044 | 0.021 | 0.023 | 0.003 | 11.3 | 0.257 |
| 3.2 | 0.042 | 0.023 | 0.020 | 0.003 | 13.5 | 0.318 |
| 3.4 | 0.049 | 0.032 | 0.021 | 0.004 | 15.3 | 0.368 |
| 3.6 | 0.050 | 0.035 | 0.021 | 0.004 | 14.9 | 0.363 |
| 3.8 | 0.025 | 0.019 | 0.010 | 0.002 | 12.8 | 0.313 |
| 4.0 | 0.026 | 0.021 | 0.010 | 0.002 | 12.2 | 0.301 |
| 4.2 | 0.037 | 0.031 | 0.014 | 0.002 | 12.7 | 0.315 |
| 4.4 | 0.024 | 0.021 | 0.009 | 0.001 | 12.2 | 0.305 |
| 4.6 | 0.024 | 0.023 | 0.008 | 0.001 | 12 | 0.303 |
| 4.8 | 0.028 | 0.028 | 0.009 | 0.001 | 12.3 | 0.31 |
| 5.0 | 0.025 | 0.026 | 0.008 | 0.001 | 11.1 | 0.281 |
| 5.2 | 0.013 | 0.014 | 0.004 | 0.000 | 9.02 | 0.231 |
| 5.4 | 0.013 | 0.015 | 0.003 | 0.000 | 8.71 | 0.225 |
| 5.6 | 0.021 | 0.026 | 0.004 | 0.000 | 9.46 | 0.245 |
| 5.8 | 0.015 | 0.019 | 0.003 | 0.000 | 8.64 | 0.225 |
| 6.0 | 0.009 | 0.012 | 0.001 | 0.000 | 6.84 | 0.179 |
| 6.2 | 0.009 | 0.013 | 0.001 | 0.000 | 5.57 | 0.146 |
| 6.4 | 0.007 | 0.011 | 0.001 | 0.000 | 4.23 | 0.112 |
| 6.6 | 0.003 | 0.004 | 0.000 | 0.000 | 2.44 | 0.0644 |
| 6.8 | 0.001 | 0.001 | 0.000 | 0.000 | 0.962 | 0.0255 |

The peaks at 1.5 keV are below. A peak's place in LAK is the energy that has the same share of the electrons above it.

| Phase | Binding energy (eV) | In LAK (eV) | Height (b/eV per atom) | Made of |
| --- | --- | --- | --- | --- |
| MgH2 | 0.8 ± <0.1 | 0.8 | 10.7 | Mg s 53%, Mg p 37%, H s 10% |
| MgH2 | 2.3 ± 0.1 | 2.2 | 11.3 | Mg s 55%, Mg p 40% |
| MgH2 | 3.5 ± 0.1 | 3.4 | 15.5 | Mg s 86%, Mg p 12% |

## TiN, a competing phase

In r²SCAN, on a 15×15×15 mesh, the Fermi level is at 12.4646 eV. The settings and the last cycles are below, and then, as a sample of VASP's projections, those of the highest filled band at the first k-point. The atoms are 1 N, 1 Ti, in that order.

```
ENCUT = 500
ISMEAR = 0
SIGMA = 0.1
METAGGA = R2SCAN
LORBIT = 1
RWIGS = 0.85 1.45

       N       E                     dE             d eps       ncg     rms          rms(c)
DAV:   6    -0.282704695903E+02   -0.59643E-05   -0.98017E-06  5728   0.457E-02    0.238E-03
DAV:   7    -0.282704686565E+02    0.93378E-06   -0.85319E-07  3584   0.229E-02
   1 F= -.28270469E+02 E0= -.28268672E+02  d E =-.359250E-02

band    11 # energy   11.84552506 # occ.  2.00000000
ion      s     py     pz     px    dxy    dyz    dz2    dxz  x2-y2  fy3x2   fxyz   fyz2    fz3   fxz2   fzx2    fx3    tot
    1  0.000  0.000  0.000  0.000  0.000  0.005  0.000  0.005  0.000  0.000  0.000  0.000  0.000  0.000  0.000  0.000  0.010
    2  0.000  0.000  0.000  0.000  0.000  0.439  0.000  0.440  0.000  0.000  0.000  0.000  0.000  0.000  0.000  0.000  0.879
tot    0.000  0.000  0.000  0.000  0.000  0.444  0.000  0.445  0.000  0.000  0.000  0.000  0.000  0.000  0.000  0.000  0.890
```

In LAK, on a 15×15×15 mesh, the Fermi level is at 12.8028 eV. The settings and the last cycles are below, and then, as a sample of VASP's projections, those of the highest filled band at the first k-point. The atoms are 1 N, 1 Ti, in that order.

```
ENCUT = 500
ISMEAR = 0
SIGMA = 0.1
METAGGA = LAK
LORBIT = 1
RWIGS = 0.85 1.45

       N       E                     dE             d eps       ncg     rms          rms(c)
DAV:   7    -0.154788216466E+02    0.48911E-05   -0.26802E-06  4032   0.255E-02    0.202E-03
DAV:   8    -0.154788196552E+02    0.19914E-05   -0.50076E-07  2768   0.242E-02
   1 F= -.15478820E+02 E0= -.15477072E+02  d E =-.349435E-02

band    11 # energy   12.19466199 # occ.  2.00000000
ion      s     py     pz     px    dxy    dyz    dz2    dxz  x2-y2  fy3x2   fxyz   fyz2    fz3   fxz2   fzx2    fx3    tot
    1  0.000  0.000  0.000  0.000  0.000  0.005  0.000  0.005  0.000  0.000  0.000  0.000  0.000  0.000  0.000  0.000  0.010
    2  0.000  0.000  0.000  0.000  0.000  0.439  0.000  0.440  0.000  0.000  0.000  0.000  0.000  0.000  0.000  0.000  0.880
tot    0.000  0.000  0.000  0.000  0.000  0.444  0.000  0.445  0.000  0.000  0.000  0.000  0.000  0.000  0.000  0.000  0.890
```

The filled states of r²SCAN, per eV and atom, summed from VASP's projections with a Gaussian of standard deviation 0.15 eV, and the two spectra in barns per eV and atom, are below. Rows with next to no filled states are left out.

| Binding energy (eV) | N s | N p | Ti s | Ti p | Ti d | Ti f | At 1.5 keV | At 6 keV |
| --- | --- | --- | --- | --- | --- | --- | --- | --- |
| -0.4 | 0.000 | 0.000 | 0.000 | 0.000 | 0.002 | 0.000 | 2.25 | 0.014 |
| -0.2 | 0.000 | 0.004 | 0.000 | 0.000 | 0.033 | 0.001 | 7.82 | 0.0484 |
| 0.0 | 0.001 | 0.019 | 0.001 | 0.000 | 0.161 | 0.006 | 16.8 | 0.101 |
| 0.2 | 0.001 | 0.033 | 0.002 | 0.001 | 0.257 | 0.010 | 23.8 | 0.138 |
| 0.4 | 0.001 | 0.030 | 0.001 | 0.002 | 0.239 | 0.009 | 25.1 | 0.139 |
| 0.6 | 0.001 | 0.023 | 0.001 | 0.001 | 0.190 | 0.007 | 23.1 | 0.127 |
| 0.8 | 0.001 | 0.030 | 0.001 | 0.002 | 0.195 | 0.008 | 20.7 | 0.118 |
| 1.0 | 0.000 | 0.027 | 0.001 | 0.002 | 0.152 | 0.007 | 17.6 | 0.102 |
| 1.2 | 0.000 | 0.017 | 0.001 | 0.001 | 0.108 | 0.004 | 14 | 0.0796 |
| 1.4 | 0.000 | 0.017 | 0.000 | 0.002 | 0.090 | 0.004 | 11.7 | 0.0659 |
| 1.6 | 0.000 | 0.020 | 0.000 | 0.002 | 0.098 | 0.005 | 10.3 | 0.0588 |
| 1.8 | 0.000 | 0.013 | 0.000 | 0.001 | 0.061 | 0.003 | 8.33 | 0.048 |
| 2.0 | 0.000 | 0.010 | 0.000 | 0.001 | 0.049 | 0.002 | 6.49 | 0.0364 |
| 2.2 | 0.000 | 0.010 | 0.000 | 0.001 | 0.042 | 0.002 | 5.35 | 0.0295 |
| 2.4 | 0.000 | 0.010 | 0.000 | 0.001 | 0.032 | 0.002 | 4.6 | 0.027 |
| 2.6 | 0.000 | 0.016 | 0.000 | 0.002 | 0.025 | 0.003 | 4.05 | 0.0269 |
| 2.8 | 0.000 | 0.020 | 0.000 | 0.002 | 0.013 | 0.004 | 3.85 | 0.0292 |
| 3.0 | 0.000 | 0.026 | 0.000 | 0.002 | 0.015 | 0.004 | 4.51 | 0.0378 |
| 3.2 | 0.000 | 0.038 | 0.000 | 0.003 | 0.018 | 0.006 | 6.57 | 0.0598 |
| 3.4 | 0.000 | 0.060 | 0.000 | 0.007 | 0.024 | 0.009 | 10.7 | 0.105 |
| 3.6 | 0.000 | 0.100 | 0.000 | 0.015 | 0.034 | 0.014 | 17.1 | 0.175 |
| 3.8 | 0.000 | 0.137 | 0.001 | 0.022 | 0.051 | 0.018 | 25.1 | 0.264 |
| 4.0 | 0.001 | 0.188 | 0.002 | 0.030 | 0.084 | 0.023 | 33.3 | 0.356 |
| 4.2 | 0.001 | 0.212 | 0.002 | 0.037 | 0.104 | 0.024 | 39.6 | 0.423 |
| 4.4 | 0.001 | 0.212 | 0.002 | 0.035 | 0.118 | 0.022 | 44.5 | 0.477 |
| 4.6 | 0.001 | 0.238 | 0.004 | 0.036 | 0.146 | 0.022 | 52.2 | 0.569 |
| 4.8 | 0.002 | 0.302 | 0.006 | 0.050 | 0.194 | 0.025 | 63.7 | 0.705 |
| 5.0 | 0.002 | 0.352 | 0.007 | 0.057 | 0.240 | 0.025 | 76.4 | 0.833 |
| 5.2 | 0.001 | 0.397 | 0.006 | 0.059 | 0.290 | 0.023 | 92.1 | 0.983 |
| 5.4 | 0.002 | 0.543 | 0.010 | 0.079 | 0.412 | 0.025 | 112 | 1.2 |
| 5.6 | 0.003 | 0.623 | 0.014 | 0.097 | 0.483 | 0.023 | 127 | 1.38 |
| 5.8 | 0.002 | 0.547 | 0.009 | 0.115 | 0.415 | 0.013 | 121 | 1.38 |
| 6.0 | 0.002 | 0.326 | 0.008 | 0.094 | 0.214 | 0.007 | 99 | 1.27 |
| 6.2 | 0.002 | 0.173 | 0.014 | 0.070 | 0.070 | 0.005 | 79.3 | 1.26 |
| 6.4 | 0.003 | 0.173 | 0.024 | 0.068 | 0.064 | 0.006 | 73.6 | 1.44 |
| 6.6 | 0.003 | 0.178 | 0.033 | 0.056 | 0.077 | 0.006 | 78.4 | 1.76 |
| 6.8 | 0.004 | 0.213 | 0.050 | 0.054 | 0.105 | 0.007 | 86.7 | 2.14 |
| 7.0 | 0.005 | 0.229 | 0.064 | 0.046 | 0.122 | 0.008 | 90.4 | 2.41 |
| 7.2 | 0.004 | 0.187 | 0.063 | 0.029 | 0.104 | 0.007 | 85.2 | 2.43 |
| 7.4 | 0.003 | 0.165 | 0.065 | 0.021 | 0.095 | 0.006 | 73.3 | 2.2 |
| 7.6 | 0.002 | 0.107 | 0.047 | 0.012 | 0.062 | 0.003 | 58 | 1.82 |
| 7.8 | 0.002 | 0.082 | 0.040 | 0.008 | 0.048 | 0.002 | 43.7 | 1.42 |
| 8.0 | 0.001 | 0.054 | 0.028 | 0.004 | 0.032 | 0.001 | 31.9 | 1.07 |
| 8.2 | 0.000 | 0.039 | 0.023 | 0.002 | 0.024 | 0.001 | 22.1 | 0.76 |
| 8.4 | 0.000 | 0.022 | 0.013 | 0.001 | 0.013 | 0.000 | 13.4 | 0.47 |
| 8.6 | 0.000 | 0.007 | 0.004 | 0.000 | 0.004 | 0.000 | 6.24 | 0.223 |
| 8.8 | 0.000 | 0.001 | 0.000 | 0.000 | 0.000 | 0.000 | 2.02 | 0.0729 |
| 15.6 | 0.007 | 0.000 | 0.000 | 0.002 | 0.000 | 0.000 | 32 | 0.561 |
| 15.8 | 0.066 | 0.000 | 0.001 | 0.014 | 0.003 | 0.004 | 106 | 1.87 |
| 16.0 | 0.244 | 0.000 | 0.003 | 0.044 | 0.021 | 0.011 | 242 | 4.3 |
| 16.2 | 0.518 | 0.001 | 0.010 | 0.077 | 0.065 | 0.020 | 395 | 7.05 |
| 16.4 | 0.644 | 0.001 | 0.020 | 0.080 | 0.098 | 0.020 | 472 | 8.54 |
| 16.6 | 0.530 | 0.001 | 0.028 | 0.055 | 0.088 | 0.013 | 436 | 8.06 |
| 16.8 | 0.377 | 0.001 | 0.032 | 0.034 | 0.061 | 0.008 | 332 | 6.33 |
| 17.0 | 0.214 | 0.001 | 0.028 | 0.021 | 0.025 | 0.004 | 220 | 4.36 |
| 17.2 | 0.112 | 0.000 | 0.022 | 0.012 | 0.006 | 0.002 | 136 | 2.83 |
| 17.4 | 0.079 | 0.000 | 0.020 | 0.008 | 0.002 | 0.001 | 87.9 | 1.94 |
| 17.6 | 0.057 | 0.000 | 0.017 | 0.005 | 0.001 | 0.001 | 62.8 | 1.44 |
| 17.8 | 0.044 | 0.000 | 0.014 | 0.003 | 0.000 | 0.000 | 46.2 | 1.09 |
| 18.0 | 0.030 | 0.000 | 0.011 | 0.001 | 0.000 | 0.000 | 32 | 0.772 |
| 18.2 | 0.017 | 0.000 | 0.006 | 0.000 | 0.000 | 0.000 | 18.9 | 0.464 |
| 18.4 | 0.005 | 0.000 | 0.002 | 0.000 | 0.000 | 0.000 | 8.49 | 0.211 |
| 18.6 | 0.000 | 0.000 | 0.000 | 0.000 | 0.000 | 0.000 | 2.62 | 0.0654 |

The peaks at 1.5 keV are below. A peak's place in LAK is the energy that has the same share of the electrons above it.

| Phase | Binding energy (eV) | In LAK (eV) | Height (b/eV per atom) | Made of |
| --- | --- | --- | --- | --- |
| TiN | 0.3 ± <0.1 | 0.3 | 25.1 | Ti d 86% |
| TiN | 5.7 ± 0.1 | 5.8 | 127 | Ti p 44%, Ti d 31%, N p 17% |
| TiN | 7.0 ± 0.1 | 7.1 | 90.4 | Ti s 49%, Ti p 27%, Ti d 12% |
| TiN | 16.4 ± 0.6 | 17.0 | 472 | N s 87% |

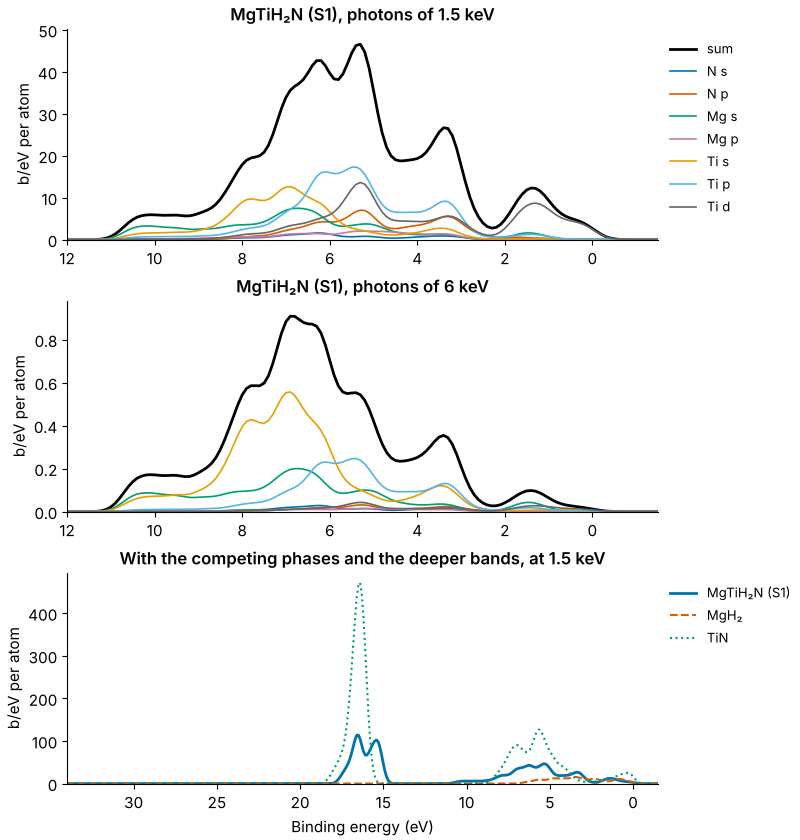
The valence photoemission of MgTiH2N (S1) in r²SCAN without spin–orbit coupling, by orbital at two photon energies, and beside its competing phases. Each crystal's energies are counted from its own valence top, or Fermi level if it has no gap, and lines are drawn 0.6 eV wide. The first two panels are scaled to the upper band, so a deeper peak may run off them.

## Wall times

Each is the whole time from the start to the converged result. Like runs can differ several times over from one machine to another.

```
VASP, r²SCAN, valence states, MgTiH2N (S1), 60 atoms, 500 eV, 8×8×2 k-points: 30.0 min on 16 virtual CPU cores (AMD EPYC)
VASP, LAK, valence states, MgTiH2N (S1), 60 atoms, 500 eV, 8×8×2 k-points: 23.2 min on 16 virtual CPU cores (AMD EPYC)
VASP, r²SCAN, valence states, MgH2, 6 atoms, 500 eV, 9×6×6 k-points: 0.42 min on 16 virtual CPU cores (Intel(R) Xeon(R) Processor)
VASP, LAK, valence states, MgH2, 6 atoms, 500 eV, 9×6×6 k-points: 0.32 min on 16 virtual CPU cores (AMD EPYC)
VASP, r²SCAN, valence states, TiN, 2 atoms, 500 eV, 15×15×15 k-points: 0.30 min on 16 virtual CPU cores (AMD EPYC)
VASP, LAK, valence states, TiN, 2 atoms, 500 eV, 15×15×15 k-points: 0.40 min on 16 virtual CPU cores (AMD EPYC)
```
